# The orderings of Ba12Zr2Ti2Si3Ge3Pb2O36 on framework F1

The nominal charges in Ba12Zr2Ti2Si3Ge3Pb2O36 are Ba +2, Zr +4, Ti +4, Si +4, Ge +4, Pb +4 and O -2. This lists ways in which its elements can be arranged on one framework, each relaxed, atoms and cell together. These energies come from a learned interatomic potential, not from DFT, and are for static structures at zero pressure.

Framework F1 was taken from state S1. In its cell of 60 atoms, Si, Ti, Ge, Zr and Pb share sites, which gives 1663200 arrangements. With the shared sites taken as alike it has space group C2/c, and 4 symmetry operations map the cell on itself. 2188 distinct ones were relaxed. A lattice cluster expansion proposed most of them, by importance sampling, but every energy is the potential's own.

The mean cell, in Å and degrees: a 10.089, b 10.120, c 10.087, α 59.8, β 80.3, γ 70.1
Its other atoms, in fractional coordinates:
Ba 0.880 0.379 0.995
Ba 0.622 0.129 0.000
Ba 0.376 0.543 0.673
Ba 0.125 0.295 0.662
Ba 0.874 0.710 0.330
Ba 0.625 0.460 0.338
Ba 0.377 0.867 0.002
Ba 0.131 0.616 0.000
Ba 0.879 0.036 0.666
Ba 0.626 0.785 0.670
Ba 0.368 0.207 0.333
Ba 0.129 0.965 0.327
O 0.151 0.431 0.866
O 0.380 0.208 0.828
O 0.404 0.398 0.987
O 0.136 0.127 0.993
O 0.115 0.293 0.191
O 0.367 0.073 0.143
O 0.625 0.640 0.481
O 0.876 0.377 0.512
O 0.904 0.544 0.677
O 0.631 0.292 0.664
O 0.651 0.464 0.805
O 0.881 0.201 0.835
O 0.121 0.795 0.161
O 0.378 0.538 0.168
O 0.374 0.712 0.323
O 0.133 0.460 0.343
O 0.127 0.635 0.494
O 0.378 0.377 0.505
O 0.619 0.966 0.827
O 0.861 0.705 0.857
O 0.871 0.878 0.998
O 0.611 0.617 0.996
O 0.625 0.796 0.152
O 0.873 0.532 0.187
O 0.130 0.106 0.516
O 0.383 0.882 0.473
O 0.370 0.049 0.665
O 0.109 0.775 0.675
O 0.122 0.957 0.839
O 0.364 0.734 0.807
O 0.629 0.293 0.171
O 0.886 0.045 0.157
O 0.870 0.201 0.343
O 0.634 0.969 0.323
O 0.617 0.126 0.505
O 0.875 0.871 0.504
The shared sites:
1 0.992 0.338 0.326
2 0.254 0.234 0.981
3 0.505 0.488 0.024
4 0.755 0.399 0.675
5 0.002 0.676 0.648
6 0.250 0.582 0.338
7 0.502 0.825 0.342
8 0.751 0.764 0.994
9 0.998 0.997 0.999
10 0.248 0.925 0.678
11 0.503 0.166 0.663
12 0.745 0.087 0.331

Each line gives the elements on the shared sites in that order, the space group before relaxing if it isn't P1, the number of arrangements that symmetry makes the same as this one, the relaxed volume in Å³/atom, and the energy in meV per atom above the lowest state of Ba12Zr2Ti2Si3Ge3Pb2O36 that the search found. These are the 100 lowest of the 2188, in no order.

Ti Pb Si Si Si Pb Ge Ge Zr Ge Zr Ti, ×4, 14.23, +14.5
Pb Ge Si Si Si Ti Ti Ge Zr Ge Pb Zr, ×4, 14.16, +11.9
Ti Si Si Si Ge Pb Ti Ge Zr Ge Zr Pb, ×4, 14.26, +4.3
Ti Ge Si Si Ge Zr Ti Ge Pb Si Zr Pb, ×4, 14.28, +11.3
Ti Si Si Ge Si Zr Ge Pb Ti Ge Zr Pb, ×4, 14.19, +12.2
Ti Ge Si Pb Si Pb Ge Si Zr Ge Ti Zr, ×4, 14.12, +14.2
Pb Ge Si Si Ge Pb Ti Si Zr Ge Ti Zr, ×4, 14.25, +9.8
Ti Ge Ge Ge Si Zr Ti Si Pb Si Zr Pb, ×4, 14.26, +10.2
Pb Ge Si Ge Si Zr Ti Ge Ti Si Pb Zr, ×4, 14.13, +12.9
Ge Si Ge Si Si Pb Ti Pb Zr Ge Ti Zr, ×4, 14.21, +14.7
Ti Si Ge Ge Si Pb Ge Pb Zr Si Zr Ti, ×4, 14.26, +12.8
Ti Ge Ge Si Si Pb Ti Ge Zr Si Zr Pb, C2, ×2, 14.27, +5.0
Ti Ge Si Si Si Ti Pb Ge Zr Ge Zr Pb, ×4, 14.05, +12.7
Ti Ge Si Si Si Pb Ti Ge Zr Ge Zr Pb, ×4, 14.25, 0.0
Ge Si Ge Ti Si Ti Pb Ge Pb Si Zr Zr, ×4, 14.18, +14.5
Ge Pb Si Ge Si Zr Ti Si Zr Ge Ti Pb, ×4, 14.16, +12.7
Pb Ge Si Ge Si Zr Ti Si Zr Ge Ti Pb, ×4, 14.24, +7.9
Ti Ge Si Ge Si Zr Zr Si Ti Ge Pb Pb, ×4, 14.21, +14.3
Ge Si Si Ti Si Pb Ti Ge Zr Ge Zr Pb, ×4, 14.13, +13.0
Pb Ge Si Ge Si Zr Ti Si Pb Ge Ti Zr, ×4, 14.21, +11.3
Ti Ge Ge Ge Si Pb Pb Si Ti Si Zr Zr, ×4, 14.27, +10.4
Pb Ge Si Ge Si Zr Ti Si Zr Ge Pb Ti, ×4, 14.22, +14.3
Pb Ge Si Si Si Pb Ti Ge Zr Ge Ti Zr, ×4, 14.23, +6.2
Ti Ge Si Ge Si Zr Pb Si Pb Ge Zr Ti, ×4, 14.15, +12.5
Ti Ge Si Ge Ge Zr Pb Si Ti Si Zr Pb, ×4, 14.26, +12.4
Pb Ti Si Ge Si Zr Ge Si Zr Ge Pb Ti, ×4, 14.27, +13.2
Ge Si Ge Pb Si Ti Ti Ge Zr Si Zr Pb, ×4, 14.20, +12.7
Ti Ti Si Si Ge Pb Ge Si Zr Ge Zr Pb, ×4, 14.13, +12.9
Ti Si Ge Si Si Pb Ge Pb Zr Ge Zr Ti, ×4, 14.27, +14.2
Pb Ge Si Ge Ge Pb Ti Si Zr Si Ti Zr, ×4, 14.25, +10.5
Pb Pb Si Ge Si Ti Ge Si Zr Ge Ti Zr, ×4, 14.16, +14.2
Ti Ge Si Si Si Zr Ti Ge Pb Ge Zr Pb, ×4, 14.27, +5.4
Pb Ge Si Si Ge Zr Ti Si Zr Ge Ti Pb, ×4, 14.24, +11.5
Ti Si Si Ge Si Pb Pb Ge Zr Ge Zr Ti, ×4, 14.02, +11.3
Ti Pb Si Ge Si Zr Ge Si Ti Ge Zr Pb, ×4, 14.04, +13.5
Ge Ge Si Si Si Pb Ti Pb Zr Ge Ti Zr, ×4, 14.19, +12.1
Pb Ge Si Ge Si Ti Ti Si Zr Ge Pb Zr, ×4, 14.22, +13.7
Ti Pb Si Ge Si Pb Ge Si Zr Ge Zr Ti, ×4, 14.22, +12.3
Si Si Ge Pb Ge Zr Pb Ti Ti Si Zr Ge, ×4, 14.24, +12.0
Zr Ge Si Si Si Pb Ti Ge Ti Ge Zr Pb, ×4, 14.12, +13.4
Ge Ge Si Pb Si Zr Ti Ge Ti Si Zr Pb, ×4, 14.22, +11.7
Pb Si Ge Ge Si Pb Ti Ge Zr Si Ti Zr, ×4, 14.25, +11.1
Ti Ge Si Si Ge Pb Ti Ge Zr Si Zr Pb, C2, ×2, 14.27, +5.2
Ti Ge Si Si Si Pb Zr Ge Zr Ge Ti Pb, ×4, 14.06, +14.9
Ti Ge Ge Si Si Pb Ti Si Zr Ge Zr Pb, ×4, 14.26, +3.8
Pb Si Si Ge Si Ti Ge Ti Pb Ge Zr Zr, ×4, 14.21, +12.5
Si Si Ge Ge Si Ti Pb Ti Zr Ge Pb Zr, ×4, 14.16, +12.8
Pb Ge Si Si Ge Pb Ti Ge Zr Si Ti Zr, ×4, 14.23, +11.4
Ti Ge Si Si Si Zr Ge Ge Zr Pb Ti Pb, ×4, 14.11, +14.8
Ge Ge Si Si Si Pb Ti Ge Zr Ti Zr Pb, ×4, 14.21, +10.4
Pb Ge Si Ge Si Zr Ti Si Ti Ge Pb Zr, ×4, 14.21, +13.8
Pb Ge Si Si Si Zr Ti Ge Zr Ge Ti Pb, ×4, 14.21, +7.9
Ti Si Si Ge Ge Zr Ti Ge Pb Si Zr Pb, ×4, 14.27, +10.0
Zr Ge Si Ge Si Pb Zr Si Ti Ge Ti Pb, ×4, 14.26, +14.4
Ge Pb Si Si Si Zr Ti Ge Zr Ge Ti Pb, ×4, 14.17, +13.3
Pb Si Ge Ge Si Zr Ti Si Zr Ge Ti Pb, ×4, 14.29, +12.4
Pb Ge Si Ge Si Pb Ti Si Zr Ge Ti Zr, ×4, 14.25, +5.9
Ti Ge Si Ge Ge Zr Ti Si Zr Si Pb Pb, ×4, 14.28, +9.9
Pb Ge Si Ge Si Zr Ge Ti Zr Si Pb Ti, ×4, 14.17, +13.6
Zr Ge Si Ge Si Pb Ti Si Zr Ge Ti Pb, ×4, 14.26, +6.8
Ti Ge Si Ge Si Zr Pb Ge Zr Si Ti Pb, ×4, 14.07, +13.9
Ti Ge Si Si Si Zr Ti Ge Zr Ge Pb Pb, ×4, 14.27, +5.1
Zr Ge Si Ge Si Pb Ti Si Pb Ge Ti Zr, ×4, 14.24, +12.9
Pb Ge Si Ge Si Pb Zr Si Ti Ge Ti Zr, ×4, 14.28, +13.0
Ti Ge Si Ge Si Pb Ti Si Zr Ge Pb Zr, ×4, 14.26, +5.9
Ge Si Ge Pb Si Zr Ti Ge Zr Si Ti Pb, ×4, 14.19, +14.7
Ti Si Si Ge Ge Zr Ti Ge Zr Si Pb Pb, ×4, 14.27, +10.1
Ti Pb Ge Si Si Pb Ge Si Zr Ge Ti Zr, ×4, 14.26, +14.4
Pb Ge Si Ge Si Pb Ti Si Zr Ge Zr Ti, ×4, 14.06, +12.8
Ti Ge Si Ge Si Zr Pb Si Ti Ge Pb Zr, ×4, 14.16, +14.0
Pb Ti Si Si Si Zr Ge Ge Pb Ge Zr Ti, ×4, 14.13, +13.6
Zr Si Ge Ge Si Pb Ti Ge Zr Si Ti Pb, ×4, 14.27, +12.5
Pb Ge Si Si Si Pb Ti Ge Ti Ge Zr Zr, ×4, 14.10, +12.3
Ge Ge Si Si Si Ti Ti Pb Zr Ge Zr Pb, ×4, 14.21, +13.2
Ge Ge Si Si Si Ti Pb Ge Zr Ti Pb Zr, ×4, 14.23, +12.8
Pb Ge Si Ge Si Zr Ti Si Ti Ge Zr Pb, ×4, 14.07, +13.1
Zr Ge Si Si Si Pb Ti Ge Zr Ge Ti Pb, ×4, 14.24, +7.1
Zr Ge Si Si Si Pb Ti Ge Pb Ge Ti Zr, ×4, 14.22, +13.1
Ge Si Si Ge Si Ti Ti Pb Zr Ge Zr Pb, ×4, 14.21, +14.3
Ge Ti Si Si Ge Zr Ge Si Pb Ti Pb Zr, ×4, 13.96, +12.7
Ti Si Ge Si Si Zr Ti Ge Zr Ge Pb Pb, ×4, 14.27, +10.2
Zr Si Ge Ge Si Pb Ti Si Zr Ge Ti Pb, C2, ×2, 14.31, +11.6
Pb Si Si Ge Si Zr Ge Ti Zr Ge Pb Ti, ×4, 14.24, +13.2
Ti Ge Si Si Si Pb Ti Ge Zr Ge Pb Zr, ×4, 14.27, +5.5
Si Ge Si Ti Ge Pb Ti Ge Zr Si Zr Pb, ×4, 14.37, +13.0
Ti Pb Si Ge Si Zr Ge Si Zr Ge Ti Pb, ×4, 14.04, +13.2
Ti Si Ge Ge Si Zr Si Pb Zr Ge Pb Ti, ×4, 14.31, +14.2
Ti Ge Si Si Ge Zr Ti Ge Zr Si Pb Pb, ×4, 14.28, +10.5
Ti Pb Si Si Ge Pb Ge Si Zr Ge Ti Zr, ×4, 14.20, +14.2
Si Ge Ge Ge Si Ti Pb Ti Pb Si Zr Zr, ×4, 14.20, +14.0
Ti Ge Si Ge Si Zr Pb Si Zr Ge Ti Pb, ×4, 14.06, +12.1
Ge Ge Si Ge Si Ti Pb Si Zr Ti Pb Zr, ×4, 14.16, +14.0
Ge Pb Si Si Si Zr Ti Ge Ti Ge Zr Pb, ×4, 14.14, +14.4
Ge Pb Si Si Si Pb Ti Ge Zr Ge Zr Ti, ×4, 14.21, +14.4
Ti Si Ge Ge Si Pb Zr Si Ti Ge Zr Pb, C2, ×2, 14.26, +12.7
Ge Si Ge Ti Si Ti Pb Ge Zr Si Pb Zr, ×4, 14.17, +14.1
Ge Si Ge Ge Si Zr Pb Ti Zr Si Pb Ti, ×4, 14.20, +12.3
Pb Ge Si Si Si Pb Ti Ge Zr Ge Zr Ti, ×4, 14.04, +12.1
Zr Ge Si Si Ge Pb Ti Si Zr Ge Ti Pb, ×4, 14.27, +10.5
Pb Ge Si Ge Si Pb Ge Si Zr Ti Ti Zr, ×4, 14.20, +13.4

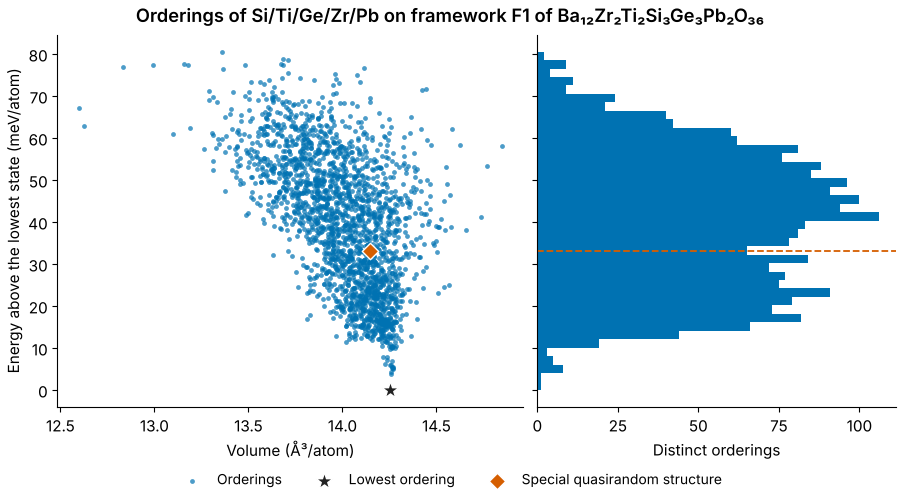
A sample of 2,188 orderings of Si/Ti/Ge/Zr/Pb in the 60-atom cell of framework F1, weighted towards low energies, lies from 0.0 to +80.6 meV/atom once relaxed. The special quasirandom structure lies at +33.2.
